# The statistical mechanics of EuAs3W3O18

The nominal charges in EuAs3W3O18 are Eu +3, As +5, W +6 and O -2. This works out the orderings within each of its polymorphs, which polymorph is lowest at each temperature, and whether it would split into other compounds. These energies come from a learned interatomic potential, not from DFT, and are for static structures at zero pressure. Heights are in meV per atom above the lowest state that the search found. A structure is given by its space group, its conventional cell in Å and degrees, and one atom of each site, with its Wyckoff position and fractional coordinates. Wave vectors and meshes refer to the primitive cell that was calculated, which isn't always the one printed. An atom's neighbours are those within 1.2 times the distance of its nearest, with each distance scaled by the two atoms' covalent radii, and any within the sum of those radii.

## Exchanges

The energy in eV to exchange two atoms and relax, from the cheapest to the dearest exchange tried:
In S1, in a cell of 50 atoms: As with Eu, 2.70 to 7.13; As with W, 1.55 to 2.81; Eu with W, 2.68 to 4.93.
In S2, in a cell of 50 atoms: As with Eu, 5.96 to 7.39; As with W, 1.55 to 2.80; Eu with W, 2.77 to 7.13.
In S3, in a cell of 50 atoms: As with Eu, 2.33 to 7.30; As with W, 1.46 to 2.67; Eu with W, 1.91 to 6.97.
In S4, in a cell of 50 atoms: As with Eu, 4.52 to 6.93; As with W, 1.53 to 3.02; Eu with W, 2.12 to 5.80.
In S5, in a cell of 50 atoms: As with Eu, 1.40 to 7.46; As with W, 1.04 to 2.72; Eu with W, 3.61 to 6.38.
In S6, in a cell of 50 atoms: As with Eu, 5.91 to 7.13; As with W, 0.79 to 2.50; Eu with W, 2.21 to 6.08.
In S7, in a cell of 50 atoms: As with Eu, 2.70 to 6.75; As with W, 0.26 to 2.64; Eu with W, 4.12 to 6.42.
In S8, in a cell of 50 atoms: As with Eu, 3.59 to 6.00; As with W, 1.44 to 2.04; Eu with W, 3.01 to 4.32.
In S9, in a cell of 50 atoms: As with Eu, 1.04 to 6.90; As with W, 1.43 to 2.47; Eu with W, 3.08 to 9.10.
In S10, in a cell of 50 atoms: As with Eu, 1.78 to 7.91; As with W, 1.65 to 2.96; Eu with W, 1.78 to 7.25.
In S11, in a cell of 50 atoms: As with Eu, 1.72 to 6.54; As with W, 1.70 to 2.75; Eu with W, 0.98 to 4.80.
In S12, in a cell of 50 atoms: As with Eu, 1.52 to 7.16; As with W, 1.36 to 2.52; Eu with W, 2.44 to 5.77.

## Framework F1

Framework F1 was taken from state S7. In its cell of 50 atoms, As and W share sites, which gives 924 arrangements. With the shared sites taken as alike it has space group P3, and 3 symmetry operations map the cell on itself. Symmetry leaves 312 distinct ones, and all were relaxed. In 80 the atoms left the framework as they relaxed.

At 300 K, kT = 0.02585 eV. For F1, the 10 largest terms g exp(−ΔE/kT), with ΔE in eV for the cell of 50 atoms above its lowest ordering, and g the number of arrangements that an ordering stands for:
1 × exp(−0.0000/0.02585) = 1
3 × exp(−0.2566/0.02585) = 0.0001467
3 × exp(−1.4211/0.02585) = 4.007e-24
3 × exp(−1.4702/0.02585) = 6.021e-25
3 × exp(−1.5022/0.02585) = 1.743e-25
3 × exp(−1.6168/0.02585) = 2.067e-27
3 × exp(−1.7269/0.02585) = 2.927e-29
3 × exp(−1.8715/0.02585) = 1.088e-31
3 × exp(−1.8925/0.02585) = 4.827e-32
3 × exp(−1.8992/0.02585) = 3.725e-32
The other 302 orderings add 0.
Z = 1, so F = −kT ln Z = 0.0000 eV for the cell, or 0.00 meV/atom. The mean ΔE is 0.0000 eV, so S = ln Z + ⟨ΔE⟩/kT = 0.000 + 0.001 = 0.002 k for the cell, against ln 924 = 6.829 k for a random arrangement.

At 900 K, kT = 0.07756 eV. For F1, the 10 largest terms g exp(−ΔE/kT), with ΔE in eV for the cell of 50 atoms above its lowest ordering, and g the number of arrangements that an ordering stands for:
1 × exp(−0.0000/0.07756) = 1
3 × exp(−0.2566/0.07756) = 0.1097
3 × exp(−1.4211/0.07756) = 3.304e-08
3 × exp(−1.4702/0.07756) = 1.756e-08
3 × exp(−1.5022/0.07756) = 1.162e-08
3 × exp(−1.6168/0.07756) = 2.649e-09
3 × exp(−1.7269/0.07756) = 6.411e-10
3 × exp(−1.8715/0.07756) = 9.929e-11
3 × exp(−1.8925/0.07756) = 7.574e-11
3 × exp(−1.8992/0.07756) = 6.947e-11
The other 302 orderings add 1.522e-10.
Z = 1.11, so F = −kT ln Z = -0.0081 eV for the cell, or -0.16 meV/atom. The mean ΔE is 0.0254 eV, so S = ln Z + ⟨ΔE⟩/kT = 0.104 + 0.327 = 0.431 k for the cell, against ln 924 = 6.829 k for a random arrangement.

For F1 against temperature: the mean energy and the free energy of the arrangements (meV/atom above the lowest state, without vibrations), their entropy and heat capacity (k per atom), the lowest ordering's share, and the Warren–Cowley parameters of nearest shared sites (As-W), which are negative where unlike neighbours are commoner than by chance. Where the atoms' sizes differ much, that shell can miss the longer bonds, and since the parameters are normalised by the overall composition they can then pass their usual bounds. An ordering's symmetry copies count as arrangements here. A random arrangement's entropy is 0.137 k per atom.
100 K: E +23.1, F +23.1, S 0.000, C 0.000, lowest 100%, α -0.70
200 K: E +23.1, F +23.1, S 0.000, C 0.000, lowest 100%, α -0.70
300 K: E +23.1, F +23.1, S 0.000, C 0.000, lowest 100%, α -0.70
450 K: E +23.1, F +23.1, S 0.001, C 0.003, lowest 100%, α -0.70
600 K: E +23.2, F +23.1, S 0.002, C 0.010, lowest 98%, α -0.69
750 K: E +23.4, F +23.0, S 0.005, C 0.016, lowest 95%, α -0.68
900 K: E +23.6, F +22.9, S 0.009, C 0.019, lowest 90%, α -0.67
1050 K: E +23.9, F +22.8, S 0.012, C 0.020, lowest 85%, α -0.66
1200 K: E +24.1, F +22.6, S 0.014, C 0.020, lowest 80%, α -0.64
1500 K: E +24.6, F +22.2, S 0.019, C 0.017, lowest 71%, α -0.61
1800 K: E +25.0, F +21.7, S 0.021, C 0.014, lowest 64%, α -0.59

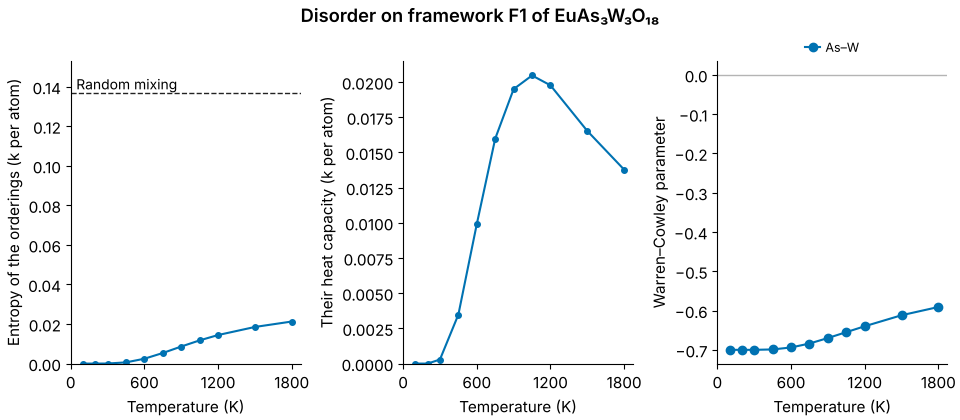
The orderings of framework F1 in equilibrium, without vibrations. Their entropy is 0.000 k per atom at 300 K and 0.009 at 900 K, against 0.137 for random mixing. A negative Warren–Cowley parameter means that unlike neighbours are commoner than by chance.

The lowest ordering of F1:
P3; a 10.442, b 10.442, c 7.253, α 90.0, β 90.0, γ 120.0
Eu 1c 0.667 0.333 0.578
Eu 1b 0.333 0.667 0.495
As 3d 0.657 0.754 0.224
As 3d 0.571 0.994 0.776
W 3d 0.381 0.263 0.181
W 3d 0.935 0.219 0.821
O 3d 0.928 0.397 0.707
O 3d 0.706 0.928 0.282
O 3d 0.646 0.163 0.349
O 3d 0.155 0.966 0.661
O 3d 0.400 0.264 0.694
O 3d 0.930 0.205 0.298
O 3d 0.201 0.137 0.970
O 3d 0.795 0.267 0.027
O 3d 0.499 0.639 0.320
O 3d 0.517 0.833 0.684
O 3d 0.012 0.589 0.009
O 3d 0.264 0.911 0.989
Eu has 6 or 9 O at 2.28–2.64 Å; As has 4 O at 1.63–1.72 Å; W has 5 or 6 O at 1.69–2.27 Å (uncounted ones from 2.31).
Volume 13.70 Å³/atom. Energy +23.1 meV/atom.

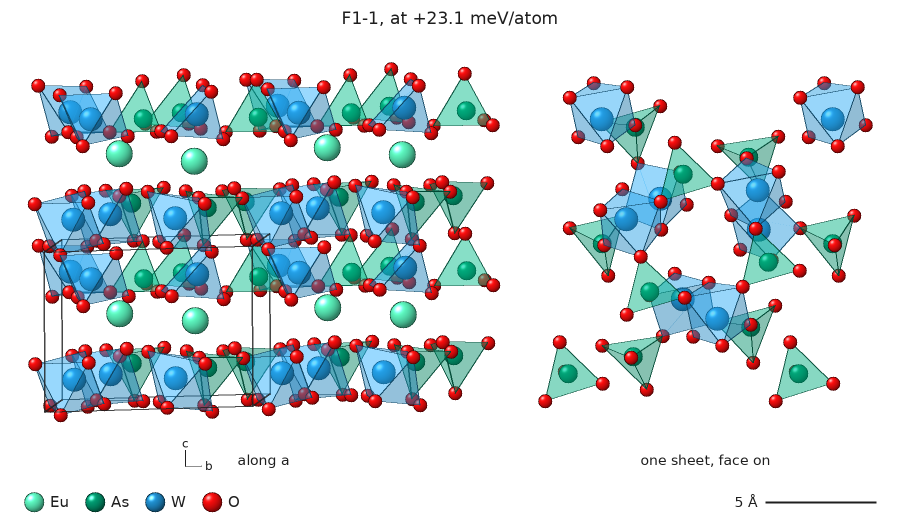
F1-1, at +23.1 meV/atom, seen along a (left) and as one sheet, face on (right), with its conventional cell outlined. Polyhedra are drawn round As and W, and the bonds of Eu are left out.

The special quasirandom structure of F1, relaxed:
P1; a 7.386, b 10.688, c 10.779, α 118.9, β 91.8, γ 91.9
Eu 0.496 0.374 0.696
Eu 0.458 0.685 0.367
As 0.852 0.666 0.877
As 0.255 0.159 0.911
As 0.129 0.725 0.760
As 0.776 0.807 0.680
As 0.237 0.390 0.413
As 0.227 0.023 0.580
W 0.176 0.048 0.284
W 0.855 0.157 0.755
W 0.824 0.256 0.379
W 0.750 0.367 0.110
W 0.783 0.909 0.233
W 0.159 0.502 0.004
O 0.296 0.088 0.472
O 0.733 0.274 0.212
O 0.731 0.978 0.732
O 0.751 0.797 0.047
O 0.286 0.417 0.574
O 0.278 0.339 0.009
O 0.679 0.361 0.508
O 0.338 0.720 0.727
O 0.690 0.535 0.834
O 0.304 0.923 0.163
O 0.387 0.073 0.960
O 0.690 0.186 0.652
O 0.302 0.494 0.875
O 0.668 0.079 0.305
O 0.698 0.249 0.924
O 0.324 0.150 0.741
O 0.295 0.216 0.304
O 0.715 0.757 0.799
O 0.038 0.808 0.926
O 0.985 0.205 0.467
O 0.970 0.062 0.194
O 0.986 0.575 0.721
O 0.992 0.318 0.828
O 0.034 0.106 0.878
O 0.611 0.510 0.176
O 0.682 0.704 0.520
O 0.340 0.492 0.360
O 0.649 0.825 0.304
O 0.267 0.629 0.165
O 0.295 0.863 0.523
O 0.001 0.036 0.598
O 0.010 0.390 0.377
O 0.009 0.796 0.666
O 0.981 0.608 0.988
O 0.007 0.907 0.308
O 0.970 0.439 0.117
Eu has 5 or 6 O at 2.11–2.43 Å; As has 4 or 6 O at 1.60–1.88 Å; W has 4 to 6 O at 1.69–2.26 Å (uncounted ones from 2.31); As–As contacts of 2.64 Å.
Volume 14.87 Å³/atom. Energy +99.1 meV/atom.

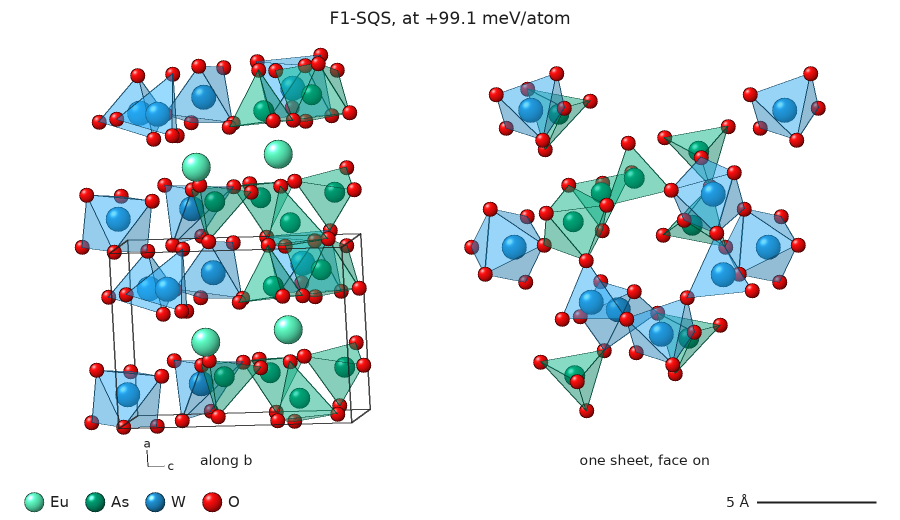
F1-SQS, at +99.1 meV/atom, seen along b (left) and as one sheet, face on (right), with its conventional cell outlined. Polyhedra are drawn round As and W, and the bonds of Eu are left out.

## Competing phases

113 phases of these elements were relaxed in the same potential. They are known or predicted structures, some with an element swapped. The lowest mixture of them with the composition EuAs3W3O18, by shares of the atoms, with formation energies in eV per atom:
0.4800 of WO3 (P21212), -2.1696
0.2400 of EuAsO4 (I41/a), -2.5284
0.2800 of As2O5 (P212121), -1.3110
The mixture's formation energy is -2.0153 and that of the lowest state of EuAs3W3O18 is -1.9791 eV per atom, so the crystal lies 36.2 meV/atom above the mixture at 0 K, without zero-point energy. At 0 K in this potential, EuAs3W3O18 is unstable against decomposition into WO3, EuAsO4 and As2O5. A competing phase that the list lacks would raise that height.

Other phases, with the space group that each started in, its formation energy in eV per atom and its height in meV per atom above that mixture's plane, which isn't unique, as the mixture has fewer phases than elements:
AsO2 (Pnma) -1.331, 0
WO3 (P-1) -2.169, 0
As2O5 (P43212) -1.311, 0
As2O5 (P41212) -1.311, 0
WO3 (P-421m) -2.168, +2
WO3 (P4/ncc) -2.167, +3
EuAsO4 (I41/amd) -2.517, +11
As2O3 (Fd-3m) -1.346, +12
As2O3 (P21/c) -1.340, +19
As2O3 (P21/c) -1.336, +22
EuAsO4 (P21/c) -2.497, +31
W9O26 (P2/c) -2.161, +36
As4O7 (P21/c) -1.304, +40
W10O29 (P2/m) -2.154, +41
W8O23 (P2/c) -2.159, +42
AsO2 (C2/c) -1.283, +48
As2WO8 (C2/m) -1.560, +63
As2WO7 (P21/c) -1.594, +72
W17O47 (P2/m) -2.150, +81
AsO2 (C2/c) -1.249, +82
W18O49 (P2/m) -2.146, +97
EuAs2O6 (P63/mcm) -2.025, +104
EuAs2O6 (P-31m) -2.020, +110
Eu2W3O12 (C2/c) -2.652, +124
W3O8 (Pbam) -2.113, +145
EuAs2O6 (C2/c) -1.983, +146
W8O21 (Pbam) -2.123, +147
Eu2As4O9 (P-1) -2.156, +160
W3O8 (Cmmm) -2.096, +162
Eu2W2O9 (P-1) -2.775, +188
Eu2As2O7 (P1) -2.426, +224
Eu3As5O12 (R3m) -2.210, +227
Eu2WO6 (P2/c) -3.038, +278
W2O5 (Cmmm) -2.023, +286
Eu2As6O11 (P1) -1.837, +287
Eu2As6O11 (P-1) -1.837, +287
Eu2WO6 (P212121) -3.024, +292
EuWO4 (I41/a) -2.808, +303
EuWO4 (C2/c) -2.808, +303
EuAsO3 (P21/m) -2.473, +323
Eu2As2O7 (C2/m) -2.314, +336
EuWO4 (P2/c) -2.753, +358
Eu3As2O8 (R-3m) -2.600, +410
Eu2AsO5 (C2/c) -2.717, +428
WO2 (Pnma) -2.018, +478
WO2 (P21/c) -2.001, +494
Eu6WO12 (R-3) -3.274, +524
Eu3WO7 (Cmcm) -3.096, +525
Eu7W4O19 (C2/m) -2.921, +567
WO2 (P42/mnm) -1.912, +583
Eu2WO5 (Pnma) -2.931, +650
Eu2WO5 (P21/c) -2.891, +690
Eu2O3 (Ia-3) -3.445, +788
Eu2O3 (C2/m) -3.421, +812
Eu2O3 (P-3m1) -3.418, +815
EuO2 (C2/m) -2.906, +820
Eu7O12 (R-3) -3.037, +956
Eu9O16 (P-1) -2.928, +1001
Eu5O9 (I-4) -2.878, +1029
Eu3O4 (Pnma) -3.335, +1115
O2 (C2/m) 0.000, +1192
O2 (P41212) 0.003, +1195
Eu6O7 (C2/m) -3.137, +1563
As (R-3m) 0.000, +1608
As (Cmce) 0.004, +1612
EuAsO (Imm2) -2.230, +1634
As (Pm-3m) 0.123, +1730
EuO (Fm-3m) -3.075, +1918
EuO (Cmcm) -3.049, +1944
EuO (P63/mmc) -3.011, +1982
EuO (P63mc) -3.006, +1987
Eu3As2O2 (C2/m) -2.183, +2386
As2W (C2/m) -0.117, +2655
As2W (Cmc21) -0.071, +2702
As3W2 (C2/m) -0.131, +2874
As4W5 (I4/m) -0.051, +3498
Eu4As2O (I4/mmm) -1.842, +3812
W (Im-3m) 0.000, +5101
W (Pm-3n) 0.142, +5244
W (P1) 0.303, +5405
W (Fm-3m) 0.508, +5610
Eu (P63/mmc) 0.000, +8794
Eu (Cmcm) 0.000, +8794
Eu (Fm-3m) 0.003, +8796

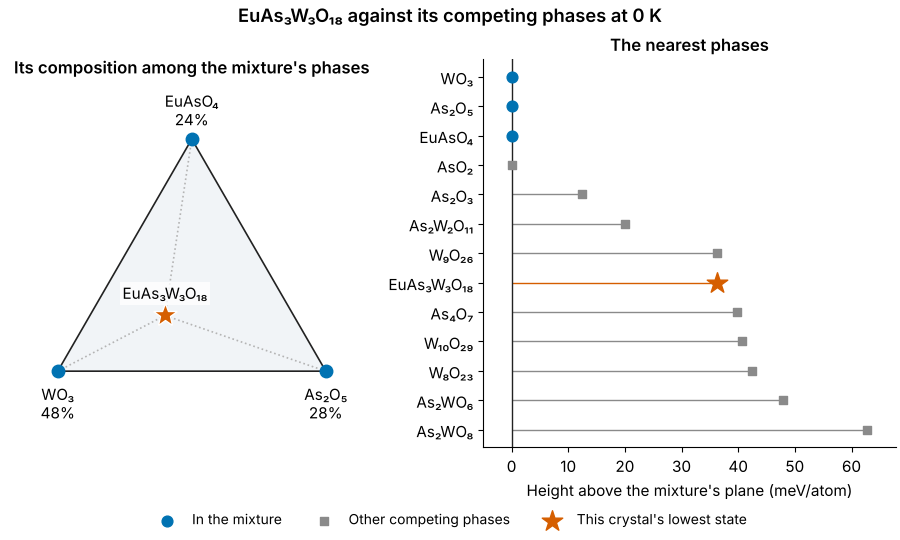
At 0 K the lowest state of EuAs3W3O18 lies 36.2 meV/atom above the lowest mixture of the competing phases that were tried, which by shares of the atoms is 48% WO3, 28% As2O5 and 24% EuAsO4. On the right, the lowest form of each nearby phase is set against a plane through the mixture's energies. With fewer phases than elements that plane isn't unique, so the other phases' heights depend on its choice.

## The polymorphs against temperature

A polymorph is one ordered structure, or one framework with all its orderings, and states of nearly the same structure count as one. Its free energy is its static energy, with the free energy of its own orderings if it has any, plus harmonic vibrations, which for a framework are interpolated between those of up to three orderings. The symmetry copies of a framework's lowest ordering don't count as entropy in it. Polymorphs don't mix: at each temperature the crystal takes the one of lowest free energy. The harmonic estimate flatters floppy frameworks, above all when hot, and knows nothing of melting. Orderings are worked out for only a few frameworks at most, so any other polymorph has no entropy of mixing, and its free energy is an upper bound.

The polymorphs in order of free energy at 300 K, with the space group (at a tolerance of its own, so it can differ from the other tables') and the volume in Å³/atom of the lowest state, and the energy in meV per atom above the products: static, and then the free energy at 100, 300, 600 and 900 K:
S1, Cc, 13.15: +36.2; +34.8, +31.6, +26.4, +26.7
S2, C2, 13.12: +38.3; +37.1, +34.0, +29.0, +29.5
S3, P1, 13.24: +47.5; +45.7, +42.0, +36.0, +35.4
S4, C2, 13.20: +51.0; +49.6, +46.2, +40.8, +40.8
S5, P1, 13.41: +55.7; +53.7, +49.4, +42.5, +41.1
F1, P3, 13.70: +59.3; +57.2, +52.9, +46.0, +44.5 (orderings of one framework)
S6, Cm, 12.91: +59.0; +57.1, +52.9, +46.2, +45.0
S9, P1, 13.11: +60.7; +58.5, +54.7, +48.3, +47.4
S8, P2, 15.51: +59.9; +58.0, +55.2, +50.5, +51.1
S11, P1, 13.82: +63.4; +61.3, +57.1, +50.3, +48.9
S10, Cm, 12.95: +63.3; +61.7, +57.9, +51.9, +51.3
S12, P1, 13.14: +64.0; +61.9, +58.1, +51.9, +51.1
S16, P1, 14.28: +66.7; +64.0, +59.3, +51.7, +49.4
S41, P1, 14.57: +73.4; +69.8, +63.8, +53.9, +49.4
S48, P1, 14.51: +74.9; +71.2, +65.1, +54.9, +50.1 (soft modes, so its free energy is rough)

Would EuAs3W3O18 split into other compounds? At each temperature in K, its lowest polymorph, that polymorph's free energy in meV per atom above the products', so that it splits where this is positive, and the reaction:
0 (static): S1, +36.2; EuAs3W3O18 → 3 WO3 + EuAsO4 + As2O5
100: S1, +34.8; EuAs3W3O18 → 3 WO3 + EuAsO4 + As2O5
200: S1, +33.3; EuAs3W3O18 → 3 WO3 + EuAsO4 + As2O5
300: S1, +31.6; EuAs3W3O18 → 3 WO3 + EuAsO4 + As2O5
450: S1, +29.0; EuAs3W3O18 → 3 WO3 + EuAsO4 + As2O5
600: S1, +26.4; EuAs3W3O18 → 3 WO3 + EuAsO4 + As2O5

The products are the lowest mixture of the competing phases at each temperature, as ordered harmonic solids or ideal gases at 1 bar. There are no liquids, so a temperature at which a gas appears is rough. They form no solid solutions, which flatters a hot crystal. Nothing here says how fast it would split. Among the products at 0 K, EuAsO4 came from a known structure with an element swapped.

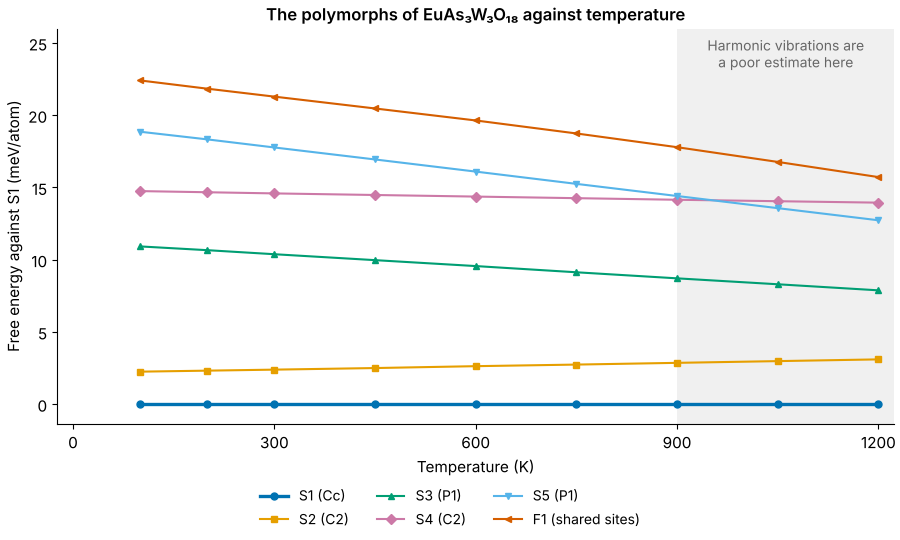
The free energies of the 6 polymorphs that come nearest to the lowest at some temperature up to 900 K, each with harmonic vibrations and any orderings of its own. The lowest is S1 from 100 to 900 K. The next is S2 at 300 K, 2.4 meV/atom higher, and S2 at 900 K, 2.9 meV/atom higher.

